# Inelastic neutron scattering: Al5N3P2O12, polymorph S1

The nominal charges in Al5N3P2O12 are Al +3, N +5, P -3 and O -2.

The phonons here are calculated in the learned interatomic potential that was used for the structure search.

A neutron that creates a phonon loses that phonon's energy, so the scattering at each momentum transfer Q maps the spectrum. For one mode of angular frequency ω and eigenvector e, the strength is |Σ b·exp(−Q·U·Q/2)·(Q·e)/√m|²·(n + 1)·ħ/(2ω). Σ runs over the primitive cell's N atoms, b is the natural element's coherent scattering length in pymatgen's table, U the atom's mean square displacement, m its mass and n the mode's occupation. The dynamical matrix is taken at Q with the atoms' positions in its phases, so e already holds the phase factor through which the atoms interfere. S(Q, E) is the sum of the strengths in an energy bin, averaged over the directions of Q, and divided by N and by the bin's width. Modes under 0.1 THz are left out.

## Polymorph S1

The phonons are the learned potential's, from a supercell of 3212 atoms. In each of 40 shells of Q, 0.25 1/Å thick, 100 vectors were drawn at random. The table gives S(Q, E) in thousandths of fm² per meV and atom, averaged over ranges of Q in 1/Å. Empty rows are skipped. Below the optical modes the scattering comes from few of the vectors, and is the least sure. Warming fills the low modes, but its thermal factor also weakens every one-phonon line, so the warm spectrum can lie under the cold one at high energies.

| Energy (meV) | 20 K, Q 0 to 2 | 20 K, Q 2 to 4 | 20 K, Q 4 to 6 | 20 K, Q 6 to 8 | 20 K, Q 8 to 10 | 300 K, Q 2 to 10 |
| --- | --- | --- | --- | --- | --- | --- |
| 0.0 to 2.6 | 0.1 | 2.0 | 10.5 | 8.3 | 26.8 | 84.0 |
| 2.6 to 5.2 | 0.9 | 6.6 | 26.6 | 34.4 | 50.4 | 98.7 |
| 5.2 to 7.8 | 8.2 | 38.9 | 124.3 | 254.3 | 261.7 | 234.4 |
| 7.8 to 10.3 | 11.5 | 46.3 | 161.5 | 326.2 | 331.9 | 250.6 |
| 10.3 to 12.9 | 4.5 | 35.2 | 89.0 | 151.3 | 204.6 | 162.4 |
| 12.9 to 15.5 | 8.7 | 64.8 | 163.7 | 267.4 | 342.2 | 203.8 |
| 15.5 to 18.1 | 8.4 | 59.0 | 146.3 | 245.6 | 311.4 | 164.0 |
| 18.1 to 20.7 | 4.4 | 31.8 | 85.8 | 142.3 | 197.2 | 114.8 |
| 20.7 to 23.3 | 4.5 | 37.0 | 104.5 | 169.6 | 228.1 | 110.2 |
| 23.3 to 25.9 | 4.6 | 25.6 | 64.2 | 109.7 | 146.7 | 79.2 |
| 25.9 to 28.4 | 3.4 | 17.7 | 45.5 | 79.2 | 107.6 | 56.2 |
| 28.4 to 31.0 | 2.3 | 15.2 | 40.3 | 71.2 | 97.8 | 54.7 |
| 31.0 to 33.6 | 1.7 | 13.0 | 35.5 | 59.3 | 88.4 | 46.2 |
| 33.6 to 36.2 | 1.5 | 10.9 | 29.5 | 52.8 | 72.3 | 37.7 |
| 36.2 to 38.8 | 1.4 | 10.4 | 29.0 | 49.8 | 71.3 | 35.4 |
| 38.8 to 41.4 | 0.7 | 4.8 | 13.9 | 23.7 | 35.8 | 17.4 |
| 41.4 to 44.0 | 0.7 | 5.0 | 13.6 | 23.2 | 34.9 | 17.1 |
| 44.0 to 46.6 | 0.5 | 3.4 | 9.7 | 17.2 | 25.7 | 11.9 |
| 46.6 to 49.1 | 0.9 | 6.2 | 16.6 | 28.1 | 42.2 | 19.5 |
| 49.1 to 51.7 | 0.9 | 5.2 | 14.2 | 26.1 | 36.9 | 17.2 |
| 51.7 to 54.3 | 0.7 | 4.0 | 10.9 | 19.0 | 29.4 | 13.1 |
| 54.3 to 56.9 | 0.8 | 5.0 | 13.6 | 23.2 | 34.9 | 15.6 |
| 56.9 to 59.5 | 0.6 | 3.3 | 10.0 | 17.4 | 23.7 | 10.9 |
| 59.5 to 62.1 | 0.6 | 3.2 | 8.9 | 16.3 | 24.0 | 10.6 |
| 62.1 to 64.7 | 0.7 | 3.6 | 10.2 | 17.7 | 27.3 | 12.0 |
| 64.7 to 67.2 | 0.6 | 3.3 | 8.7 | 15.6 | 24.1 | 10.6 |
| 67.2 to 69.8 | 0.4 | 2.4 | 6.6 | 11.2 | 18.1 | 7.8 |
| 69.8 to 72.4 | 0.5 | 2.6 | 6.5 | 12.4 | 18.7 | 8.1 |
| 72.4 to 75.0 | 0.4 | 2.2 | 6.4 | 10.9 | 16.6 | 7.3 |
| 75.0 to 77.6 | 0.4 | 2.3 | 6.4 | 10.7 | 17.2 | 7.3 |
| 77.6 to 80.2 | 0.4 | 2.2 | 6.2 | 10.4 | 16.8 | 7.2 |
| 80.2 to 82.8 | 0.3 | 1.6 | 3.9 | 7.0 | 11.4 | 4.8 |
| 82.8 to 85.3 | 0.4 | 2.0 | 5.7 | 9.5 | 15.7 | 6.6 |
| 85.3 to 87.9 | 0.5 | 2.7 | 7.5 | 12.9 | 21.6 | 8.9 |
| 87.9 to 90.5 | 0.4 | 2.2 | 6.2 | 11.3 | 18.2 | 7.5 |
| 90.5 to 93.1 | 0.2 | 1.2 | 3.4 | 5.8 | 9.6 | 4.0 |
| 93.1 to 95.7 | 0.2 | 1.6 | 4.0 | 7.5 | 12.3 | 5.0 |
| 95.7 to 98.3 | 0.2 | 1.3 | 3.3 | 5.5 | 8.5 | 3.7 |
| 98.3 to 100.9 | 0.0 | 0.1 | 0.2 | 0.4 | 0.6 | 0.3 |
| 103.5 to 106.0 | 0.1 | 1.0 | 2.4 | 4.4 | 6.9 | 3.0 |
| 106.0 to 108.6 | 0.3 | 1.8 | 4.3 | 7.4 | 12.2 | 5.2 |
| 108.6 to 111.2 | 0.2 | 1.1 | 2.7 | 5.2 | 8.0 | 3.4 |
| 111.2 to 113.8 | 0.2 | 1.0 | 2.3 | 4.5 | 6.6 | 2.9 |
| 113.8 to 116.4 | 0.0 | 0.0 | 0.0 | 0.0 | 0.0 | 0.0 |
| 116.4 to 119.0 | 0.2 | 0.9 | 2.1 | 4.3 | 5.9 | 2.6 |
| 119.0 to 121.6 | 0.1 | 0.9 | 1.8 | 4.2 | 5.3 | 2.4 |
| 121.6 to 124.1 | 0.2 | 0.9 | 1.8 | 3.9 | 5.5 | 2.3 |
| 129.3 to 131.9 | 0.1 | 0.8 | 1.8 | 3.7 | 5.0 | 2.2 |
| 134.5 to 137.1 | 0.5 | 2.2 | 4.7 | 10.3 | 14.7 | 6.0 |
| 137.1 to 139.7 | 0.3 | 1.9 | 3.6 | 8.6 | 10.4 | 4.5 |
| 139.7 to 142.2 | 0.2 | 1.4 | 2.5 | 6.0 | 7.3 | 3.2 |
| 142.2 to 144.8 | 0.2 | 1.4 | 2.3 | 5.9 | 7.2 | 3.1 |
| 144.8 to 147.4 | 0.2 | 1.3 | 2.0 | 5.2 | 5.9 | 2.7 |
| 147.4 to 150.0 | 0.1 | 1.0 | 1.4 | 4.0 | 4.7 | 2.1 |
| 150.0 to 152.6 | 0.0 | 0.4 | 0.6 | 1.4 | 1.7 | 0.8 |
| 152.6 to 155.2 | 0.0 | 0.4 | 0.7 | 1.8 | 2.0 | 0.9 |
| 292.2 to 294.8 | 0.2 | 3.6 | 6.1 | 5.3 | 10.9 | 1.6 |
| 300.0 to 302.6 | 0.1 | 1.8 | 3.2 | 3.1 | 8.4 | 2.3 |

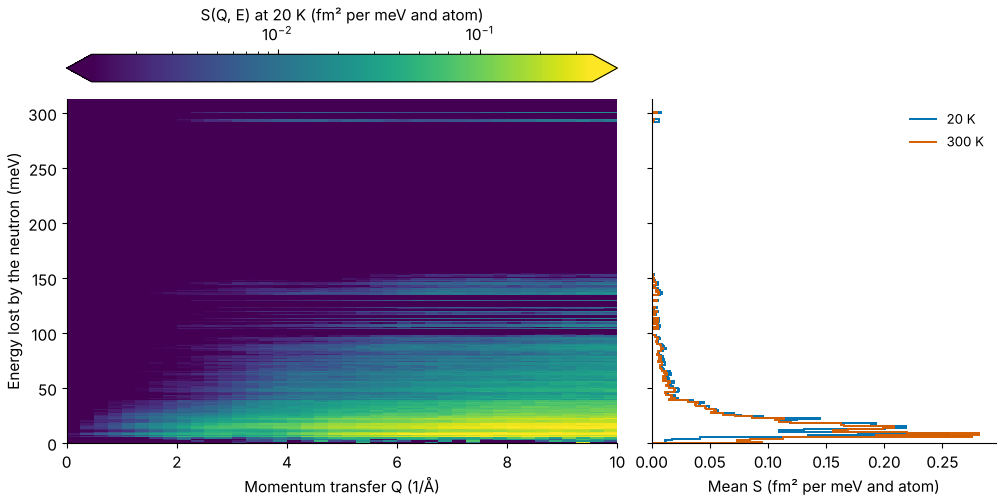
The coherent one-phonon scattering by a powder of S1 at 20 K (left, on a logarithmic scale), and its mean over Q from 2 to 10 1/Å at two temperatures (right). The speckle comes from sampling 100 vectors in each shell of Q.

These are the peaks of the mean spectrum at 20 K. A peak is a bin, 1.29 meV wide, that stands over three combined standard errors above the dip between it and any higher one. The search starts after the first bin that lies wholly above 0.1 THz, and at most the ten highest are listed.

| Energy (meV) | THz | S (fm² per meV and atom) | Standard error of S over ten batches of directions |
| --- | --- | --- | --- |
| 5.8 | 1.41 | 0.2055 | ±0.0055 |
| 8.4 | 2.03 | 0.2556 | ±0.0049 |
| 14.9 | 3.60 | 0.2184 | ±0.0021 |
| 22.6 | 5.47 | 0.1449 | ±0.0017 |
| 36.9 | 8.91 | 0.0449 | ±0.0006 |
| 40.7 | 9.85 | 0.0225 | ±0.0004 |
| 48.5 | 11.73 | 0.0236 | ±0.0003 |
| 55.0 | 13.29 | 0.0192 | ±0.0004 |
| 62.7 | 15.16 | 0.0162 | ±0.0003 |
| 65.3 | 15.79 | 0.0154 | ±0.0003 |

## Limits

As a test, six supercells were drawn from the harmonic phonons' own distribution of displacements, with zero-point motion. This is the rms force that the harmonic constants miss in them, as a share of the whole, at the first of 100, 300 and 600 K where it passes 40%. The test's supercell is smaller than the phonons', and has harmonic constants of its own. A large share need not shift an element's mean frequency much.

| T (K) | All atoms of S1 | N | O | Al | P |
| --- | --- | --- | --- | --- | --- |
| 100 | 53% | 73% | 17% | 18% | 17% |

The bars cover the sampling alone. Incoherent scattering, absorption, scattering by several phonons and the modes' widths are left out, as is which Q and E an instrument can reach. In S1 53% of the rms force at 100 K isn't harmonic, so its values at that temperature and above are rough. No separate long-range electric term is added to the phonons, so the splitting of longitudinal from transverse optical modes is missing at Γ and rough near it.
